# Native point defects: AcV9Sn2, polymorph F1 (part 1 of 2)

AcV9Sn2 is treated as an alloy, with no charges.

## The set-up

The host is state F1-1, which belongs to polymorph F1. Its space group is P-3m1, with 24 atoms in the smallest cell that holds its spin order. Only one of the polymorph's orderings was used, and it stands for orderings with 86% of the weight at 300 K.

Each defect is put in a supercell of 96 atoms, whose edges are 8.75, 8.75 and 26.17 Å and whose angles are 90.0°, 90.0° and 60.0°. A defect lies 8.75 Å from its nearest image. The supercell's vectors are the rows (2, 0, 0), (0, 2, 0) and (0, 0, 1) in the small cell's. The cell is held at the perfect crystal's size and shape, as suits a dilute defect, and all the atoms move, with no symmetry imposed.

The energies are from VASP in r²SCAN+rVV10, with plane waves to 330 eV and lighter PAW datasets than the crystal's own relaxation had, as is usual for supercells. The supercell's k-mesh is 3×3×1, with a Gaussian smearing of 0.1 eV. The atoms are relaxed on it. A mesh with one more point along each axis then gives the energies that are used, and the difference measures their error. VASP's output for the small cell, with these settings, ended as follows.

```
       N       E                     dE             d eps       ncg     rms          rms(c)
...
DAV:  21    -0.487193740110E+03   -0.17598E-03   -0.87966E-04 19350   0.784E-02    0.711E-02
DAV:  22    -0.487193859498E+03   -0.11939E-03   -0.10570E-03 17960   0.716E-02    0.470E-02
DAV:  23    -0.487193922326E+03   -0.62828E-04   -0.28407E-04 17950   0.429E-02    0.365E-02
DAV:  24    -0.487193958511E+03   -0.36185E-04   -0.24670E-04 15890   0.344E-02    0.314E-02
DAV:  25    -0.487193998216E+03   -0.39704E-04   -0.33349E-04 17060   0.406E-02    0.240E-02
DAV:  26    -0.487194022317E+03   -0.24102E-04   -0.24052E-04 16230   0.361E-02    0.200E-02
DAV:  27    -0.487194035655E+03   -0.13338E-04   -0.18922E-04 15950   0.329E-02    0.143E-02
DAV:  28    -0.487194045455E+03   -0.98001E-05   -0.10040E-04 15930   0.252E-02
   1 F= -.48719405E+03 E0= -.48715880E+03  d E =-.704870E-01  mag=     0.0000

  free  energy   TOTEN  =      -487.19404546 eV
  energy  without entropy=     -487.12355843  energy(sigma->0) =     -487.15880194
```

The perfect supercell's runs took 198 min of wall time on 16 CPU cores. VASP's last iterations for it, and its energy in eV, were these.

```
       N       E                     dE             d eps       ncg     rms          rms(c)
...
DAV:  22    -0.194876657056E+04   -0.40628E-02   -0.20102E-02 14296   0.222E-01    0.386E-01
DAV:  23    -0.194876891879E+04   -0.23482E-02   -0.12122E-02 13488   0.172E-01    0.269E-01
DAV:  24    -0.194876981161E+04   -0.89283E-03   -0.62754E-03 12704   0.123E-01    0.174E-01
DAV:  25    -0.194877055776E+04   -0.74614E-03   -0.79331E-03 12416   0.107E-01    0.128E-01
DAV:  26    -0.194877082276E+04   -0.26500E-03   -0.10884E-03 10896   0.581E-02    0.102E-01
DAV:  27    -0.194877100281E+04   -0.18005E-03   -0.95867E-04 10416   0.450E-02
   1 F= -.19487710E+04 E0= -.19486265E+04  d E =-.288940E+00  mag=    -0.0110

  free  energy   TOTEN  =     -1948.77100281 eV
  energy  without entropy=    -1948.48206256  energy(sigma->0) =    -1948.62653269
```

With the second sampling of k, which measures the error of the first, it gave this.

```
   1 F= -.19487856E+04 E0= -.19486340E+04  d E =-.303206E+00  mag=    -0.0117
```

With these settings the largest force in the small cell was 0.151 eV/Å, so its atoms were relaxed again, which left 0.020 eV/Å on a 9×9×2 mesh. All the work on the small cell took 11 min of wall time on 60 CPU cores. The perfect supercell's energy is −1948.6265 eV, or −20.2982 eV per atom, against −487.1588/24 = −20.2983 from the small cell on that mesh. On the denser mesh the supercell's is −1948.6340 eV, which is the one that the defects are compared with. The ions' moments start with 7 V up and 7 V down in the cell of 24 atoms, an order taken from the study of its magnetism. No Hubbard term is added.

A defect's formation energy is

E_f = E_defect − E_perfect − Σ n_i μ_i,

where n_i atoms of element i are added from a reservoir at the chemical potential μ_i. With no gap to speak of in these runs, the electrons screen any charge, so only neutral cells are needed.

## The chemical potentials

The potentials must add up to the crystal's energy, and mustn't be so high that another phase would grow instead. From the competing phases that the structure search had relaxed in its learned potential, those that bound this region were picked, with the pure elements, and calculated with the supercells' settings. Each takes the form that that potential puts lowest at 0 K, or a nearly equal one, so molecular elements are solids or lone molecules with no thermal energy. A phase whose cell had already been relaxed in DFT, for the crystal's stability, keeps that cell, and only its atoms move.

VASP's last line for each phase is this, with the cell that it's for.

```
V12Sn4          1 F= -.26537236E+03 E0= -.26531955E+03  d E =-.105617E+00  mag=     1.1178
V14Sn2          1 F= -.24347844E+03 E0= -.24344131E+03  d E =-.742500E-01  mag=     0.0039
V1              1 F= -.13826773E+02 E0= -.13821960E+02  d E =-.962751E-02
Ac4             1 F= -.27333231E+03 E0= -.27331932E+03  d E =-.259838E-01
Sn10Ac6         1 F= -.66565802E+03 E0= -.66562735E+03  d E =-.613418E-01
Ac6Sn8          1 F= -.61632371E+03 E0= -.61631149E+03  d E =-.244252E-01
Ac2Sn2          1 F= -.18873897E+03 E0= -.18873064E+03  d E =-.166591E-01
Sn2             1 F= -.48671378E+02 E0= -.48671125E+02  d E =-.505416E-03
```

A phase's energy is its E0 over its atoms, and its formation energy is that less the pure elements' in the same proportions. For the crystal that is −20.2983 − (0.7500 × (−13.8220) + 0.1667 × (−24.3356) + 0.0833 × (−68.3298)) = −0.182 eV per atom.

| Phase | Space group | Energy (eV/atom) | Formation energy (eV/atom) | In the learned potential | Source | Wall time |
|---|---|---|---|---|---|---|
| V₃Sn | Pm-3n | −16.5825 | −0.132 | −0.071 | DFT | 7 min on 60 CPU cores, with the cell held |
| V₇Sn | Pmma | −15.2151 | −0.079 | −0.041 | DFT | 7 min on 60 CPU cores, with the cell held |
| V | Im-3m | −13.8220 | 0.000 | 0.000 | DFT | 41 s on 16 CPU cores, with the cell held |
| Ac | P6_3/mmc | −68.3298 | 0.000 | 0.000 | DFT | 3 min on 16 CPU cores, with the cell's relaxation |
| Ac₃Sn₅ | Cmcm | −41.6017 | −0.768 | −0.678 | DFT | 3 min on 60 CPU cores, with the cell held |
| Ac₃Sn₄ | Cmcm | −44.0222 | −0.832 | −0.712 | DFT | 38 min on 16 CPU cores, with the cell's relaxation |
| AcSn | Cmcm | −47.1827 | −0.850 | −0.731 | DFT | 3 min on 16 CPU cores, with the cell's relaxation |
| Sn | Fd-3m | −24.3356 | 0.000 | 0.000 | DFT | 3 min on 16 CPU cores, with the cell's relaxation |
| AcV₉Sn₂ | P-3m1 | −20.2983 | −0.182 |  | DFT |  |

With these settings the crystal lies 15 meV per atom above a mixture of V₇Sn, V and Ac₃Sn₄, so no chemical potentials make it stable. A choice has to be made, and the one made here is to raise every other phase by those 15 meV per atom. The crystal then just touches that mixture, and the potentials can move only as far as the mixture's own can. This describes a metastable crystal that is kept from splitting, and a potential can exceed its pure element's by that much.

Writing Δμ for a potential less the pure element's, the crystal requires 0.7500 Δμ(V) + 0.1667 Δμ(Sn) + 0.0833 Δμ(Ac) = −0.182 eV. The region's corners are these, in eV.

| Δμ(V) | Δμ(Sn) | Δμ(Ac) | Phases that it touches |
|---|---|---|---|
| 0.02 | −0.62 | −1.08 | V₇Sn, V, Ac₃Sn₄ |

So the neighbouring phases leave the potentials no room, and there is only one condition, fixed by those rival phases.

## Choosing each defect's site

The small cell has 7 distinct sites. Its vectors are (−4.373, 0.000, 0.000), (−2.186, 3.787, 0.000) and (0.000, 0.000, −26.167) Å.

| Site | Fractional coordinates | In the small cell | Nearest atom (Å) |
|---|---|---|---|
| V1 | 0.668 0.665 0.620 | 4 |  |
| V2 | 0.668 0.665 0.939 | 4 |  |
| V3 | 0.668 0.665 0.531 | 4 |  |
| V4 | 0.001 0.998 0.500 | 2 |  |
| V5 | 0.001 0.998 0.598 | 4 |  |
| Sn1 | 0.668 0.665 0.834 | 4 |  |
| Ac1 | 0.001 0.998 0.750 | 2 |  |

No interstitial was tried. Every vacancy and antisite was first relaxed, shaken and neutral, in the potential PET-OMAD, with the far atoms held, and the lowest site of each kind went on to DFT. The table gives the energy that it returned for each, in eV, with a star where the relaxation hadn't ended. The perfect supercell's was −739.761.

| Defect | Sites | Chosen |
|---|---|---|
| V vacancy | V1 −729.780; V2 −727.947; V3 −729.780; V4 −727.918; V5 −729.308 | V3 |
| V-on-Sn antisite | Sn1 −741.865 | Sn1 |
| V-on-Ac antisite | Ac1 −741.502* | Ac1 |
| Sn vacancy | Sn1 −732.429 | Sn1 |
| Sn-on-V antisite | V1 −735.491; V2 −734.717; V3 −735.097; V4 −735.331; V5 −735.361 | V1 |
| Sn-on-Ac antisite | Ac1 −737.928 | Ac1 |
| Ac vacancy | Ac1 −733.230 | Ac1 |
| Ac-on-V antisite | V1 −732.568; V2 −732.043; V3 −731.772; V4 −732.191; V5 −732.790 | V5 |
| Ac-on-Sn antisite | Sn1 −736.566 | Sn1 |

Together these 21 relaxations took 1 min of wall time on 60 CPU cores.

## The defects, one by one

Each energy's error bar adds these in quadrature, in this order: its change with the second sampling of k, and the energy that the optimiser still expected to gain, or that of the last three steps where a large force was left. The sum goes up to the next 0.01 eV, unless it's within 0.003 eV of the one below, and is never under 0.01 eV. In VASP's lines F is the free energy and E0 the energy without smearing, which is the one used, and the count of steps starts again whenever the program did.

### The V vacancy, on site V3

#### Charge 0

VASP printed this energy after each step of the relaxation, in eV, and then these last iterations.

```
   1 F= -.19330517E+04 E0= -.19329015E+04  d E =-.300331E+00  mag=    -1.8673
   1 F= -.19332138E+04 E0= -.19330634E+04  d E =-.193321E+04  mag=    -2.7337
   2 F= -.19333111E+04 E0= -.19331702E+04  d E =-.193331E+04  mag=    -4.3550
   3 F= -.19333911E+04 E0= -.19332498E+04  d E =-.193339E+04  mag=    -4.3433
   4 F= -.19333969E+04 E0= -.19332572E+04  d E =-.193340E+04  mag=    -4.4463
   5 F= -.19334424E+04 E0= -.19333040E+04  d E =-.193344E+04  mag=    -4.2853
   6 F= -.19334438E+04 E0= -.19333060E+04  d E =-.193344E+04  mag=    -4.2051
   7 F= -.19334486E+04 E0= -.19333119E+04  d E =-.193345E+04  mag=    -4.1444
   8 F= -.19334493E+04 E0= -.19333122E+04  d E =-.193345E+04  mag=    -4.1793
   9 F= -.19334507E+04 E0= -.19333135E+04  d E =-.193345E+04  mag=    -4.1641
   1 F= -.19334510E+04 E0= -.19333136E+04  d E =-.274736E+00  mag=    -4.1989

       N       E                     dE             d eps       ncg     rms          rms(c)
...
DAV:   7    -0.193345556888E+04    0.13617E-01   -0.10005E-01 17370   0.831E-01    0.897E-01
DAV:   8    -0.193345033848E+04    0.52304E-02   -0.42298E-02 17355   0.494E-01    0.459E-01
DAV:   9    -0.193345061979E+04   -0.28132E-03   -0.95847E-03 17100   0.241E-01    0.346E-01
DAV:  10    -0.193345069972E+04   -0.79927E-04   -0.39365E-03 16020   0.142E-01    0.245E-01
DAV:  11    -0.193345091533E+04   -0.21561E-03   -0.25578E-03 13710   0.107E-01    0.134E-01
DAV:  12    -0.193345097178E+04   -0.56454E-04   -0.10523E-03 11730   0.713E-02
   1 F= -.19334510E+04 E0= -.19333136E+04  d E =-.274736E+00  mag=    -4.1989

  free  energy   TOTEN  =     -1933.45097178 eV
  energy  without entropy=    -1933.17623573  energy(sigma->0) =    -1933.31360376
```

It started from PET-OMAD's structure, slightly shaken. In 11 steps F fell by 0.40 eV, E0 ended at −1933.3136 eV, and the largest force ended at 0.035 eV/Å. The cell's moment is −4.18 μB, against −0.01 without the defect. The relaxation and the second sampling of k took 142 min of wall time on 60 CPU cores.

Its atoms are V 1 to 71, Sn 72 to 87 and Ac 88 to 95. These are the relaxed atoms nearest to the defect, and any others that moved far, with the moments that VASP found in their spheres.

| Atom | From the defect (Å) | Offset x, y, z (Å) | Moved (Å) | Moment (μB) |
|---|---|---|---|---|
| V1 | 2.26 | 0.00 0.00 2.26 | 2.26 | 1.55 |
| V61 | 2.49 | 0.00 −2.42 0.59 | 0.10 | −1.29 |
| V43 | 2.50 | −2.10 1.21 0.58 | 0.10 | −1.29 |
| V7 | 2.50 | 2.10 1.22 0.58 | 0.10 | −1.29 |
| Sn81 | 2.63 | −2.06 −1.19 −1.12 | 0.15 | −0.02 |
| Sn73 | 2.63 | 2.06 −1.19 −1.12 | 0.15 | −0.02 |
| Sn77 | 2.63 | 0.00 2.39 −1.12 | 0.15 | −0.02 |
| V40 | 3.04 | −2.24 −1.29 1.59 | 0.07 | −0.93 |
| V4 | 3.04 | 2.25 −1.29 1.59 | 0.07 | −0.93 |
| V22 | 3.04 | 0.00 2.59 1.59 | 0.07 | −0.93 |
| V42 | 4.02 | −2.18 1.26 3.13 | 0.03 | 0.84 |
| V60 | 4.02 | 0.00 −2.52 3.13 | 0.03 | 0.84 |
| V6 | 4.02 | 2.18 1.26 3.13 | 0.03 | 0.84 |
| Ac92 | 4.24 | −2.20 1.27 −3.39 | 0.03 | 0.02 |

On the way, 3 of the magnetic ions' moments turned over, so this energy also has that change of spin order in it.

A neighbouring V has moved into the emptied site, so the vacancy is now at that atom's old place, which needn't be an equivalent site. The distances here are measured from there.

E_defect − E_perfect = −1933.3136 − (−1948.6265) = 15.313 eV.

With the second sampling of k the same atoms gave this.

```
   1 F= -.19334657E+04 E0= -.19333249E+04  d E =-.281592E+00  mag=    -3.9624
```

There the difference is −1933.3249 − (−1948.6340) = 15.309 eV, which is the one used, as that mesh is denser. The error bar is √(0.004² + 0.002²), which is rounded to 0.01 eV.

Against the pure elements, E_f = 15.309 + (−13.822) = 1.49 ± 0.01 eV. It becomes 1.49 + (0.02) = 1.50 eV when fixed by the rival phases.

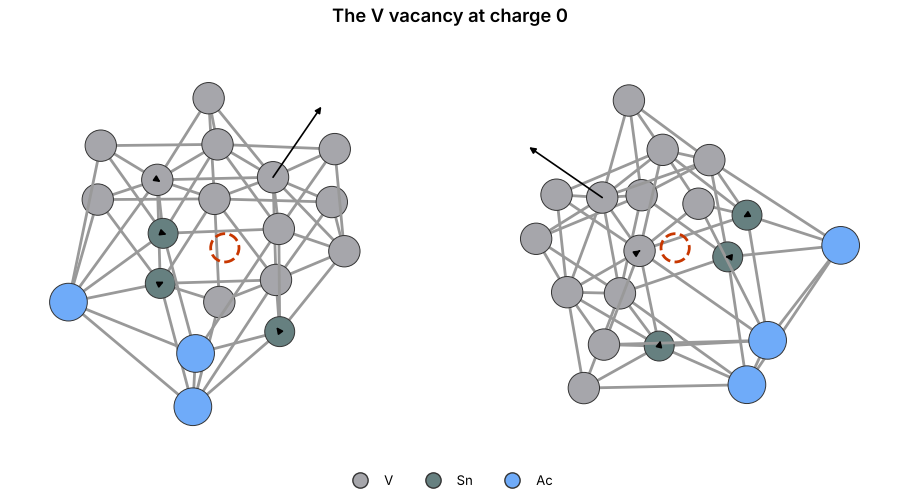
The relaxed atoms within 4.4 Å of the V vacancy at charge 0, in two views. The dashed ring is the empty site, to which the vacancy has hopped. An arrow starts at an atom's new place and shows the move that brought it there, at true scale, where that is over 0.1 Å.

### The V-on-Sn antisite, on site Sn1

#### Charge 0

VASP printed this energy after each step of the relaxation, in eV, and then these last iterations.

```
   1 F= -.19354196E+04 E0= -.19352594E+04  d E =-.320525E+00  mag=     2.1542
   1 F= -.19355447E+04 E0= -.19353822E+04  d E =-.193554E+04  mag=     2.3915
   2 F= -.19355166E+04 E0= -.19353505E+04  d E =-.193552E+04  mag=     2.8648
   3 F= -.19355958E+04 E0= -.19354296E+04  d E =-.193560E+04  mag=     2.9411
   4 F= -.19355876E+04 E0= -.19354160E+04  d E =-.193559E+04  mag=     2.9803
   5 F= -.19356220E+04 E0= -.19354522E+04  d E =-.193562E+04  mag=     2.9871
   6 F= -.19356314E+04 E0= -.19354598E+04  d E =-.193563E+04  mag=     2.9371
   7 F= -.19356418E+04 E0= -.19354748E+04  d E =-.193564E+04  mag=     2.5178
   8 F= -.19356764E+04 E0= -.19355124E+04  d E =-.193568E+04  mag=     2.2251
   9 F= -.19357056E+04 E0= -.19355426E+04  d E =-.193571E+04  mag=     2.2168
  10 F= -.19357017E+04 E0= -.19355395E+04  d E =-.193570E+04  mag=     2.2654
  11 F= -.19357125E+04 E0= -.19355494E+04  d E =-.193571E+04  mag=     2.1754
  12 F= -.19357100E+04 E0= -.19355467E+04  d E =-.193571E+04  mag=     2.1796
  13 F= -.19357124E+04 E0= -.19355494E+04  d E =-.193571E+04  mag=     2.1961
  14 F= -.19357063E+04 E0= -.19355439E+04  d E =-.193571E+04  mag=     2.2890
  15 F= -.19357127E+04 E0= -.19355500E+04  d E =-.193571E+04  mag=     2.2682
  16 F= -.19357098E+04 E0= -.19355464E+04  d E =-.193571E+04  mag=     2.1861
  17 F= -.19357114E+04 E0= -.19355484E+04  d E =-.193571E+04  mag=     2.2537
  18 F= -.19357093E+04 E0= -.19355473E+04  d E =-.193571E+04  mag=     2.3284
   1 F= -.19357089E+04 E0= -.19355477E+04  d E =-.322449E+00  mag=     2.3062

       N       E                     dE             d eps       ncg     rms          rms(c)
...
DAV:  12    -0.193570651591E+04   -0.45819E-02   -0.41098E-02 17040   0.338E-01    0.456E-01
DAV:  13    -0.193570772516E+04   -0.12092E-02   -0.16130E-02 15945   0.211E-01    0.242E-01
DAV:  14    -0.193570828805E+04   -0.56289E-03   -0.33936E-03 14070   0.980E-02    0.190E-01
DAV:  15    -0.193570862327E+04   -0.33521E-03   -0.23512E-03 12630   0.703E-02    0.129E-01
DAV:  16    -0.193570886163E+04   -0.23837E-03   -0.12543E-03 12150   0.568E-02    0.104E-01
DAV:  17    -0.193570893781E+04   -0.76173E-04   -0.34345E-04  8565   0.387E-02
   1 F= -.19357089E+04 E0= -.19355477E+04  d E =-.322449E+00  mag=     2.3062

  free  energy   TOTEN  =     -1935.70893781 eV
  energy  without entropy=    -1935.38648837  energy(sigma->0) =    -1935.54771309
```

It started from PET-OMAD's structure, slightly shaken. In 20 steps F fell by 0.29 eV, E0 ended at −1935.5477 eV, and the largest force ended at 0.107 eV/Å. The cell's moment is 2.32 μB, against −0.01 without the defect. The relaxation and the second sampling of k took 204 min of wall time on 60 CPU cores.

Its atoms are V 1 to 73, Sn 74 to 88 and Ac 89 to 96. These are the relaxed atoms nearest to the defect, and any others that moved far, with the moments that VASP found in their spheres.

| Atom | From the defect (Å) | Offset x, y, z (Å) | Moved (Å) | Moment (μB) |
|---|---|---|---|---|
| V10 (the defect's) | 0.00 | 0.00 0.00 0.00 | 0.17 | 2.28 |
| V2 | 2.53 | 0.00 0.00 −2.53 | 0.05 | 0.84 |
| V43 | 2.56 | −2.08 −1.20 −0.89 | 0.17 | −0.93 |
| V6 | 2.56 | 2.08 −1.20 −0.89 | 0.17 | −0.94 |
| V25 | 2.57 | 0.00 2.41 −0.89 | 0.16 | −0.95 |
| V46 | 2.93 | −2.16 1.25 −1.54 | 0.07 | −1.13 |
| V9 | 2.93 | 2.16 1.25 −1.54 | 0.06 | −1.13 |
| V64 | 2.94 | 0.00 −2.50 −1.55 | 0.06 | −1.01 |
| Ac89 | 3.40 | 2.14 1.23 2.34 | 0.06 | 0.06 |
| Ac93 | 3.41 | −2.15 1.24 2.33 | 0.05 | 0.06 |
| Ac95 | 3.42 | 0.01 −2.49 2.34 | 0.06 | 0.06 |
| V41 | 4.14 | −2.16 −1.25 −3.30 | 0.08 | 0.16 |
| V23 | 4.14 | 0.00 2.50 −3.30 | 0.07 | 0.20 |
| V4 | 4.14 | 2.17 −1.25 −3.30 | 0.07 | 0.16 |

E_defect − E_perfect = −1935.5477 − (−1948.6265) = 13.079 eV.

With the second sampling of k the same atoms gave this.

```
   1 F= -.19357173E+04 E0= -.19355548E+04  d E =-.325007E+00  mag=     1.6799
```

There the difference is −1935.5548 − (−1948.6340) = 13.079 eV, which is the one used, as that mesh is denser. The error bar is √(0.000² + 0.009²), which is rounded to 0.01 eV.

Against the pure elements, E_f = 13.079 − (−13.822) + (−24.336) = 2.57 ± 0.01 eV. It becomes 2.57 − (0.02) + (−0.62) = 1.93 eV when fixed by the rival phases.

### The V-on-Ac antisite, on site Ac1

#### Charge 0

VASP printed this energy after each step of the relaxation, in eV, and then these last iterations.

```
   1 F= -.18898140E+04 E0= -.18896740E+04  d E =-.279984E+00  mag=     4.1589
   1 F= -.18899193E+04 E0= -.18897840E+04  d E =-.188992E+04  mag=     4.0183
   2 F= -.18903462E+04 E0= -.18902117E+04  d E =-.189035E+04  mag=     3.8168
   3 F= -.18904900E+04 E0= -.18903551E+04  d E =-.189049E+04  mag=     3.9604
   4 F= -.18905827E+04 E0= -.18904491E+04  d E =-.189058E+04  mag=     3.8337
   5 F= -.18906534E+04 E0= -.18905212E+04  d E =-.189065E+04  mag=     3.8025
   6 F= -.18906541E+04 E0= -.18905225E+04  d E =-.189065E+04  mag=     3.7716
   7 F= -.18906972E+04 E0= -.18905650E+04  d E =-.189070E+04  mag=     3.7140
   8 F= -.18906896E+04 E0= -.18905571E+04  d E =-.189069E+04  mag=     3.6078
   9 F= -.18907208E+04 E0= -.18905883E+04  d E =-.189072E+04  mag=     3.5206
  10 F= -.18907205E+04 E0= -.18905878E+04  d E =-.189072E+04  mag=     3.4764
  11 F= -.18907330E+04 E0= -.18906001E+04  d E =-.189073E+04  mag=     3.4868
  12 F= -.18907383E+04 E0= -.18906048E+04  d E =-.189074E+04  mag=     3.4051
  13 F= -.18907431E+04 E0= -.18906087E+04  d E =-.189074E+04  mag=     3.3128
  14 F= -.18907486E+04 E0= -.18906139E+04  d E =-.189075E+04  mag=     3.2962
  15 F= -.18907505E+04 E0= -.18906156E+04  d E =-.189075E+04  mag=     3.2425
  16 F= -.18907534E+04 E0= -.18906184E+04  d E =-.189075E+04  mag=     3.2197
  17 F= -.18907552E+04 E0= -.18906202E+04  d E =-.189076E+04  mag=     3.1939
  18 F= -.18907569E+04 E0= -.18906221E+04  d E =-.189076E+04  mag=     3.1957
  19 F= -.18907573E+04 E0= -.18906226E+04  d E =-.189076E+04  mag=     3.1829
   1 F= -.18907582E+04 E0= -.18906229E+04  d E =-.270543E+00  mag=     3.2551

       N       E                     dE             d eps       ncg     rms          rms(c)
...
DAV:  13    -0.189075149146E+04   -0.10493E-01   -0.13070E-01 16905   0.667E-01    0.835E-01
DAV:  14    -0.189075512733E+04   -0.36359E-02   -0.50400E-02 16380   0.401E-01    0.530E-01
DAV:  15    -0.189075698955E+04   -0.18622E-02   -0.12345E-02 15645   0.197E-01    0.424E-01
DAV:  16    -0.189075783243E+04   -0.84288E-03   -0.74198E-03 13965   0.136E-01    0.254E-01
DAV:  17    -0.189075806036E+04   -0.22793E-03   -0.43205E-03 13155   0.103E-01    0.144E-01
DAV:  18    -0.189075817945E+04   -0.11909E-03   -0.10252E-03 11550   0.607E-02
   1 F= -.18907582E+04 E0= -.18906229E+04  d E =-.270543E+00  mag=     3.2551

  free  energy   TOTEN  =     -1890.75817945 eV
  energy  without entropy=    -1890.48763649  energy(sigma->0) =    -1890.62290797
```

It started from PET-OMAD's structure, slightly shaken. In 21 steps F fell by 0.94 eV, E0 ended at −1890.6229 eV, and the largest force ended at 0.034 eV/Å. The cell's moment is 3.25 μB, against −0.01 without the defect. The relaxation took 390 min of wall time on 60 CPU cores.

Its atoms are V 1 to 73, Sn 74 to 89 and Ac 90 to 96. These are the relaxed atoms nearest to the defect, and any others that moved far, with the moments that VASP found in their spheres.

| Atom | From the defect (Å) | Offset x, y, z (Å) | Moved (Å) | Moment (μB) |
|---|---|---|---|---|
| V10 (the defect's) | 0.00 | 0.00 0.00 0.00 | 0.50 | 2.66 |
| Sn86 | 2.93 | 0.00 2.45 −1.59 | 0.13 | 0.02 |
| Sn82 | 2.93 | 2.12 −1.23 −1.59 | 0.13 | 0.02 |
| Sn74 | 2.93 | −2.13 −1.23 −1.59 | 0.13 | 0.02 |
| V9 | 3.38 | 0.00 0.00 −3.38 | 0.08 | −1.01 |
| Sn75 | 3.47 | 0.00 −2.33 2.57 | 0.24 | −0.07 |
| Sn79 | 3.47 | −2.02 1.17 2.56 | 0.24 | −0.07 |
| Sn87 | 3.47 | 2.02 1.17 2.57 | 0.23 | −0.06 |
| V61 | 3.79 | 2.19 1.26 −2.83 | 0.04 | −1.67 |
| V6 | 3.80 | 0.00 −2.53 −2.83 | 0.04 | −1.67 |
| V25 | 3.80 | −2.19 1.26 −2.83 | 0.04 | −1.67 |
| Ac95 | 4.40 | 2.19 3.78 0.51 | 0.01 | −0.01 |
| Ac91 | 4.40 | −2.19 3.78 0.51 | 0.01 | −0.01 |
| Ac93 | 4.40 | −4.37 0.01 0.51 | 0.02 | −0.01 |

E_defect − E_perfect = −1890.6229 − (−1948.6265) = 58.004 eV.

The error bar lacks the part for the sampling of k, which wasn't measured. The error bar is √(0.000² + 0.001²), which is rounded to 0.01 eV.

Against the pure elements, E_f = 58.004 − (−13.822) + (−68.330) = 3.50 ± 0.01 eV. It becomes 3.50 − (0.02) + (−1.08) = 2.40 eV when fixed by the rival phases.

### The Sn vacancy, on site Sn1

#### Charge 0

VASP printed this energy after each step of the relaxation, in eV, and then these last iterations.

```
   1 F= -.19210909E+04 E0= -.19209327E+04  d E =-.316382E+00  mag=     0.4046
   1 F= -.19210966E+04 E0= -.19209363E+04  d E =-.320615E+00  mag=     0.1396
   1 F= -.19212918E+04 E0= -.19211364E+04  d E =-.310842E+00  mag=     0.0801
   1 F= -.19212656E+04 E0= -.19211121E+04  d E =-.306901E+00  mag=     0.3506
   1 F= -.19213194E+04 E0= -.19211655E+04  d E =-.307809E+00  mag=     0.4010
   1 F= -.19213024E+04 E0= -.19211502E+04  d E =-.304330E+00  mag=     0.1518
   1 F= -.19213330E+04 E0= -.19211809E+04  d E =-.304218E+00  mag=     0.1449
   1 F= -.19213338E+04 E0= -.19211808E+04  d E =-.306069E+00  mag=     0.2159
   1 F= -.19213357E+04 E0= -.19211826E+04  d E =-.306312E+00  mag=     0.2267

       N       E                     dE             d eps       ncg     rms          rms(c)
...
DAV:  12    -0.192133392630E+04   -0.11563E-02   -0.88406E-03 15585   0.167E-01    0.232E-01
DAV:  13    -0.192133459644E+04   -0.67014E-03   -0.37818E-03 13455   0.978E-02    0.154E-01
DAV:  14    -0.192133499569E+04   -0.39925E-03   -0.16530E-03 12705   0.598E-02    0.126E-01
DAV:  15    -0.192133524150E+04   -0.24581E-03   -0.90451E-04 11865   0.471E-02    0.105E-01
DAV:  16    -0.192133555289E+04   -0.31139E-03   -0.25064E-03 12660   0.680E-02    0.780E-02
DAV:  17    -0.192133571034E+04   -0.15745E-03   -0.10075E-03 11805   0.471E-02
   1 F= -.19213357E+04 E0= -.19211826E+04  d E =-.306312E+00  mag=     0.2267

  free  energy   TOTEN  =     -1921.33571034 eV
  energy  without entropy=    -1921.02939809  energy(sigma->0) =    -1921.18255422
```

It started from PET-OMAD's structure, slightly shaken. In 9 steps F fell by 0.24 eV, E0 ended at −1921.1825 eV, and the largest force ended at 0.023 eV/Å. The cell's moment is 0.24 μB, against −0.01 without the defect. The relaxation and the second sampling of k took 249 min of wall time on 60 CPU cores.
